# The statistical mechanics of NaLi6Cr8CuO28

The nominal charges in NaLi6Cr8CuO28 are Na +1, Li +1, Cr +6, Cu +1 and O -2. This works out the orderings within each of its polymorphs, which polymorph is lowest at each temperature, and whether it would split into other compounds. These energies come from a learned interatomic potential, not from DFT, and are for static structures at zero pressure. Heights are in meV per atom above the lowest state that the search found. A structure is given by its space group, its conventional cell in Å and degrees, and one atom of each site, with its Wyckoff position and fractional coordinates. Wave vectors and meshes refer to the primitive cell that was calculated, which isn't always the one printed. An atom's neighbours are those within 1.2 times the distance of its nearest, with each distance scaled by the two atoms' covalent radii, and any within the sum of those radii.

## Exchanges

The energy in eV to exchange two atoms and relax, from the cheapest to the dearest exchange tried:
In S1, in a cell of 44 atoms: Li with Na, 0.00 to 0.36; Li with Cr, 3.51 to 7.81; Li with Cu, 0.02 to 0.17; Na with Cr, 2.98 to 6.22; Na with Cu, 0.22; Cr with Cu, 3.92 to 5.42.
In S2, in a cell of 44 atoms: Li with Na, 0.01 to 0.12; Li with Cr, 5.25 to 7.38; Li with Cu, 0.01 to 0.11; Na with Cr, 3.68 to 7.51; Na with Cu, 0.11; Cr with Cu, 4.32 to 5.47.
In S14, in a cell of 44 atoms: Li with Na, 0.04 to 0.17; Li with Cr, 3.92 to 7.45; Li with Cu, 0.02 to 0.11; Na with Cr, 3.66 to 7.77; Na with Cu, 0.13; Cr with Cu, 3.80 to 5.17.
In S2142, in a cell of 44 atoms: Li with Na, 0.34 to 0.51; Li with Cr, -1.74 to 0.25; Li with Cu, -0.58 to 0.72; Na with Cr, -1.03 to 1.60; Na with Cu, 1.05; Cr with Cu, -1.54 to -0.15.

## Framework F1

Framework F1 was taken from state S1. In its cell of 44 atoms, Li, Na and Cu share sites, which gives 56 arrangements. With the shared sites taken as alike it has space group P1, and 1 symmetry operations map the cell on itself. Symmetry leaves 56 distinct ones, and all were relaxed.

The lowest ordering of F1:
P1; a 8.008, b 8.030, c 10.040, α 78.1, β 77.0, γ 62.3
Na 0.888 0.310 0.617
Li 0.300 0.448 0.370
Li 0.595 0.762 0.615
Li 0.150 0.589 0.878
Li 0.832 0.003 0.867
Li 0.457 0.884 0.117
Li 0.014 0.150 0.145
Cr 0.926 0.777 0.177
Cr 0.982 0.817 0.574
Cr 0.215 0.064 0.414
Cr 0.254 0.961 0.840
Cr 0.475 0.216 0.679
Cr 0.529 0.261 0.069
Cr 0.765 0.500 0.923
Cr 0.673 0.555 0.325
Cu 0.673 0.079 0.377
O 0.710 0.751 0.229
O 0.095 0.598 0.243
O 0.152 0.634 0.510
O 0.779 0.868 0.521
O 0.889 0.974 0.232
O 0.242 0.044 0.251
O 0.685 0.546 0.486
O 0.022 0.023 0.507
O 0.408 0.921 0.477
O 0.313 0.745 0.823
O 0.052 0.095 0.785
O 0.158 0.278 0.439
O 0.497 0.256 0.509
O 0.962 0.789 0.741
O 0.444 0.005 0.734
O 0.667 0.187 0.729
O 0.565 0.064 0.021
O 0.347 0.433 0.011
O 0.293 0.389 0.743
O 0.747 0.551 0.759
O 0.231 0.992 0.000
O 0.739 0.288 0.995
O 0.974 0.456 0.949
O 0.829 0.359 0.265
O 0.462 0.599 0.304
O 0.605 0.672 0.004
O 0.972 0.796 0.009
O 0.499 0.247 0.238
Na has 6 O at 2.25–2.43 Å; Li has 4 to 6 O at 1.98–2.25 Å; Cr has 4 O at 1.59–1.80 Å; Cu has 4 O at 1.96–2.01 Å.
Volume 12.57 Å³/atom. Energy 0.0 meV/atom.

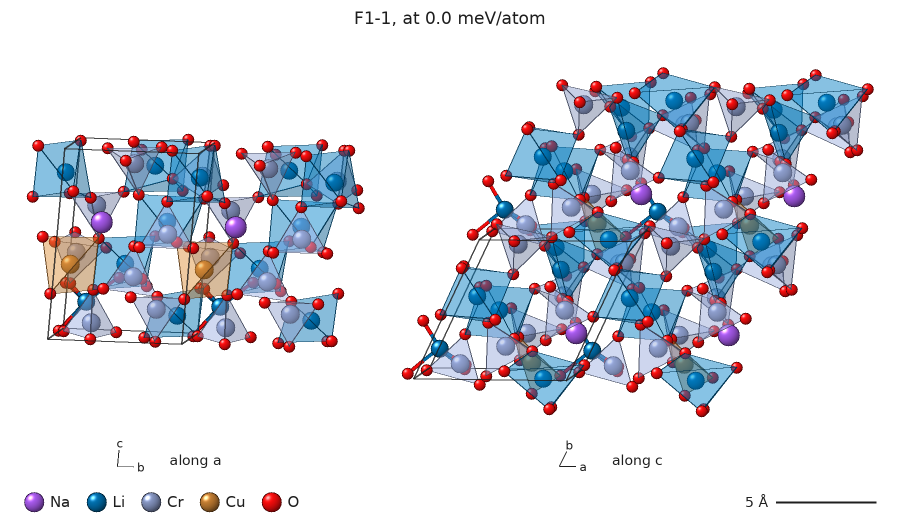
F1-1, at 0.0 meV/atom, seen along a (left) and along c (right), with its conventional cell outlined. Polyhedra are drawn round Li, Cr and Cu where four to nine neighbours enclose it, and the bonds of Na are left out.

The special quasirandom structure of F1, relaxed:
P1; a 7.721, b 8.049, c 10.330, α 76.2, β 76.9, γ 63.2
Na 0.520 0.664 0.645
Li 0.981 0.373 0.613
Li 0.711 0.142 0.367
Li 0.255 0.405 0.379
Li 0.432 0.877 0.108
Li 0.987 0.177 0.127
Li 0.177 0.603 0.870
Cr 0.169 0.035 0.837
Cr 0.172 0.029 0.411
Cr 0.930 0.791 0.581
Cr 0.037 0.758 0.164
Cr 0.796 0.521 0.324
Cr 0.785 0.502 0.921
Cr 0.528 0.264 0.087
Cr 0.426 0.263 0.672
Cu 0.770 0.933 0.899
O 0.219 0.209 0.711
O 0.298 0.822 0.806
O 0.345 0.851 0.478
O 0.140 0.220 0.459
O 0.942 0.091 0.830
O 0.963 0.781 0.734
O 0.496 0.272 0.511
O 0.956 0.988 0.470
O 0.074 0.591 0.527
O 0.261 0.719 0.158
O 0.894 0.956 0.219
O 0.707 0.836 0.578
O 0.749 0.498 0.486
O 0.221 0.045 0.248
O 0.014 0.560 0.274
O 0.830 0.328 0.275
O 0.005 0.454 0.938
O 0.641 0.712 0.957
O 0.623 0.698 0.254
O 0.477 0.261 0.250
O 0.989 0.767 0.014
O 0.737 0.318 0.033
O 0.579 0.057 0.046
O 0.596 0.100 0.755
O 0.363 0.464 0.718
O 0.353 0.424 0.009
O 0.199 0.051 0.984
O 0.778 0.490 0.767
Na has 6 O at 2.25–2.32 Å; Li has 5 or 6 O at 1.99–2.26 Å; Cr has 4 O at 1.59–1.80 Å; Cu has 6 O at 1.97–2.31 Å.
Volume 12.53 Å³/atom. Energy +5.2 meV/atom.

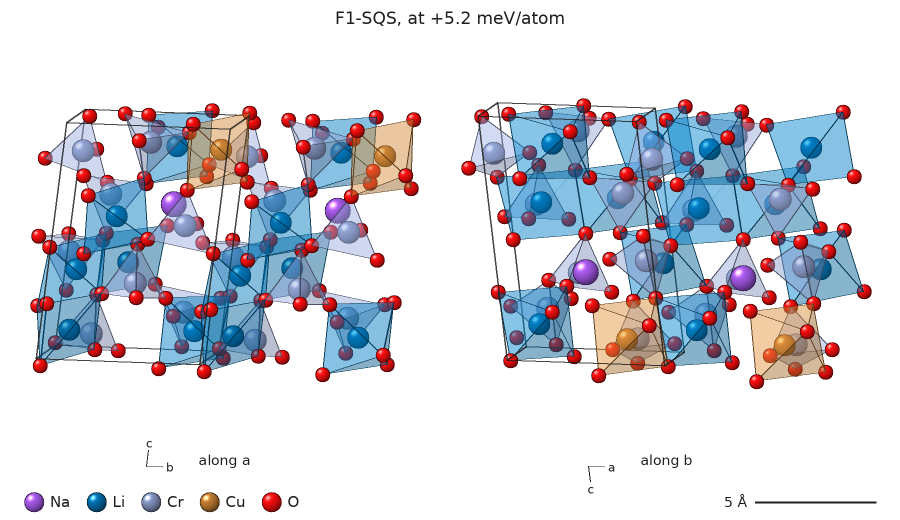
F1-SQS, at +5.2 meV/atom, seen along a (left) and along b (right), with its conventional cell outlined. Polyhedra are drawn round Li, Cr and Cu, and the bonds of Na are left out.

## Framework F2

Framework F2 was taken from state S2. In its cell of 44 atoms, Li, Na and Cu share sites, which gives 56 arrangements. With the shared sites taken as alike it has space group P-1, and 4 symmetry operations map the cell on itself. Symmetry leaves 14 distinct ones, and all were relaxed.

The lowest ordering of F2:
P1; a 7.235, b 8.262, c 9.356, α 87.1, β 77.4, γ 85.4
Na 0.954 0.637 0.026
Li 0.399 0.550 0.961
Li 0.971 0.658 0.520
Li 0.861 0.012 0.477
Li 0.448 0.129 0.035
Li 0.353 0.519 0.476
Li 0.875 0.040 0.973
Cr 0.663 0.364 0.202
Cr 0.237 0.821 0.715
Cr 0.084 0.350 0.284
Cr 0.657 0.810 0.795
Cr 0.758 0.315 0.723
Cr 0.167 0.875 0.202
Cr 0.176 0.295 0.802
Cr 0.572 0.866 0.286
Cu 0.467 0.152 0.515
O 0.287 0.323 0.630
O 0.644 0.972 0.889
O 0.832 0.467 0.618
O 0.059 0.872 0.846
O 0.779 0.835 0.628
O 0.576 0.372 0.848
O 0.428 0.743 0.799
O 0.943 0.231 0.814
O 0.287 0.151 0.878
O 0.679 0.198 0.112
O 0.504 0.706 0.381
O 0.183 0.677 0.622
O 0.044 0.838 0.367
O 0.298 0.977 0.608
O 0.141 0.492 0.377
O 0.636 0.997 0.392
O 0.561 0.508 0.119
O 0.052 0.009 0.119
O 0.746 0.825 0.151
O 0.539 0.340 0.371
O 0.382 0.962 0.207
O 0.891 0.427 0.202
O 0.022 0.195 0.390
O 0.697 0.178 0.626
O 0.757 0.660 0.872
O 0.214 0.710 0.109
O 0.262 0.299 0.154
O 0.171 0.460 0.889
Na has 6 O at 2.23–2.56 Å; Li has 5 O at 1.97–2.14 Å; Cr has 4 O at 1.60–1.81 Å; Cu has 5 O at 1.94–2.17 Å.
Volume 12.36 Å³/atom. Energy 0.0 meV/atom.

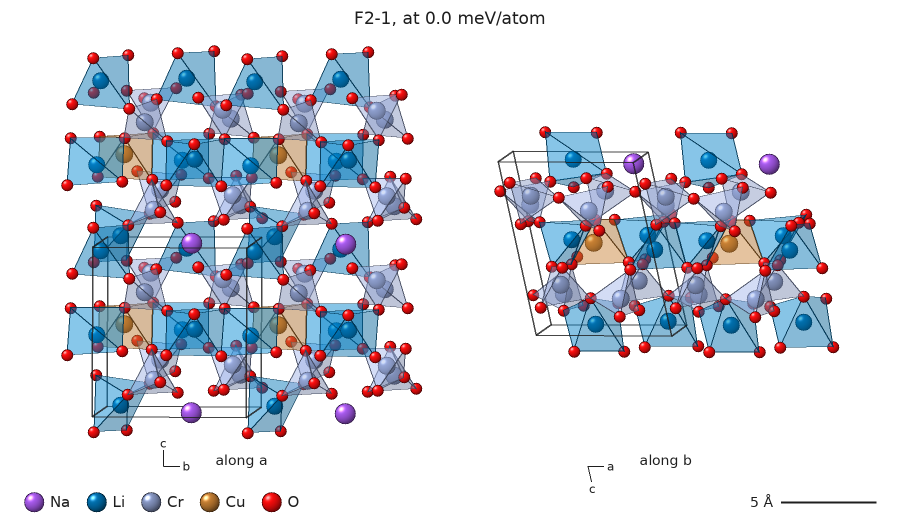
F2-1, at 0.0 meV/atom, seen along a (left) and along b (right), with its conventional cell outlined. Polyhedra are drawn round Li, Cr and Cu, and the bonds of Na are left out.

The special quasirandom structure of F2, relaxed:
P1; a 7.153, b 8.455, c 9.220, α 88.0, β 80.4, γ 82.8
Na 0.378 0.517 0.492
Li 0.474 0.147 0.522
Li 0.383 0.563 0.957
Li 0.961 0.658 0.523
Li 0.861 0.017 0.481
Li 0.945 0.610 0.041
Li 0.881 0.061 0.960
Cr 0.659 0.361 0.190
Cr 0.246 0.833 0.719
Cr 0.073 0.344 0.286
Cr 0.671 0.805 0.801
Cr 0.747 0.326 0.716
Cr 0.155 0.866 0.200
Cr 0.169 0.302 0.807
Cr 0.589 0.853 0.282
Cu 0.446 0.109 0.036
O 0.273 0.314 0.637
O 0.654 0.969 0.895
O 0.814 0.469 0.607
O 0.071 0.906 0.840
O 0.771 0.833 0.631
O 0.565 0.395 0.833
O 0.437 0.744 0.810
O 0.934 0.247 0.816
O 0.285 0.158 0.889
O 0.672 0.202 0.091
O 0.536 0.713 0.396
O 0.172 0.696 0.631
O 0.053 0.840 0.369
O 0.321 0.971 0.607
O 0.118 0.492 0.378
O 0.649 0.999 0.369
O 0.532 0.509 0.124
O 0.034 0.011 0.127
O 0.764 0.786 0.157
O 0.568 0.324 0.359
O 0.388 0.927 0.192
O 0.891 0.421 0.179
O 0.001 0.203 0.395
O 0.690 0.183 0.624
O 0.792 0.662 0.877
O 0.171 0.705 0.105
O 0.262 0.276 0.173
O 0.158 0.468 0.894
Na has 5 O at 2.20–2.32 Å; Li has 5 O at 1.98–2.17 Å; Cr has 4 O at 1.60–1.81 Å; Cu has 5 O at 1.93–2.10 Å.
Volume 12.39 Å³/atom. Energy +2.9 meV/atom.

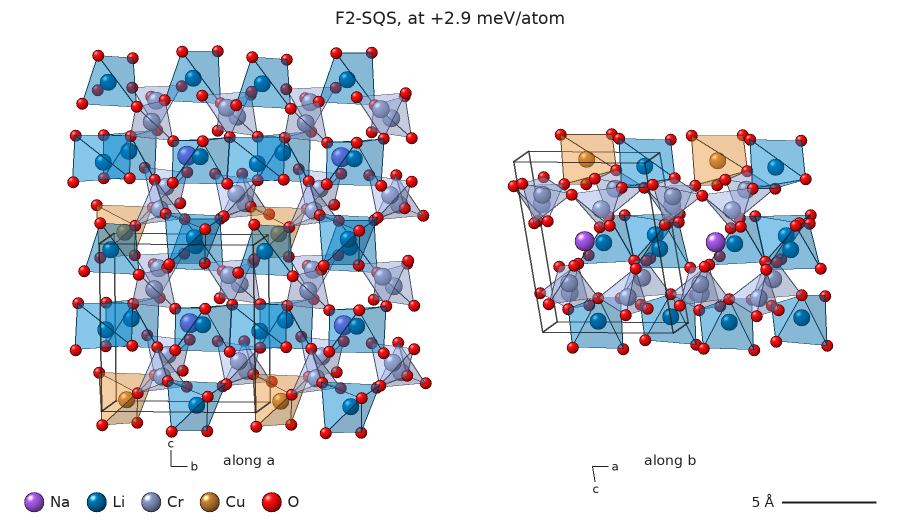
F2-SQS, at +2.9 meV/atom, seen along a (left) and along b (right), with its conventional cell outlined. Polyhedra are drawn round Li, Cr and Cu, and the bonds of Na are left out.

## Framework F3

Framework F3 was taken from state S14. In its cell of 44 atoms, Li, Na and Cu share sites, which gives 56 arrangements. With the shared sites taken as alike it has space group C2, and 2 symmetry operations map the cell on itself. Symmetry leaves 28 distinct ones, and all were relaxed.

The lowest ordering of F3:
P1; a 7.977, b 8.036, c 10.034, α 79.2, β 76.9, γ 62.7
Na 0.757 0.119 0.366
Li 0.373 0.961 0.620
Li 0.903 0.216 0.661
Li 0.036 0.646 0.393
Li 0.463 0.819 0.122
Li 0.523 0.140 0.909
Li 0.187 0.521 0.883
Cr 0.410 0.351 0.576
Cr 0.827 0.856 0.687
Cr 0.138 0.198 0.319
Cr 0.634 0.594 0.427
Cr 0.877 0.864 0.094
Cr 0.368 0.432 0.162
Cr 0.591 0.629 0.828
Cr 0.131 0.112 0.912
Cu 0.838 0.458 0.098
O 0.623 0.378 0.502
O 0.446 0.157 0.522
O 0.075 0.152 0.481
O 0.141 0.099 0.749
O 0.988 0.653 0.046
O 0.987 0.682 0.761
O 0.771 0.052 0.751
O 0.319 0.019 0.257
O 0.958 0.257 0.238
O 0.982 0.010 0.009
O 0.903 0.873 0.524
O 0.615 0.821 0.715
O 0.827 0.577 0.467
O 0.451 0.766 0.497
O 0.880 0.850 0.258
O 0.660 0.955 0.063
O 0.642 0.621 0.980
O 0.645 0.620 0.259
O 0.233 0.526 0.518
O 0.574 0.313 0.208
O 0.309 0.653 0.153
O 0.732 0.435 0.761
O 0.372 0.669 0.836
O 0.377 0.335 0.743
O 0.372 0.364 0.017
O 0.190 0.396 0.292
O 0.342 0.011 0.956
O 0.029 0.334 0.945
Na has 6 O at 2.26–2.54 Å; Li has 4 to 6 O at 1.95–2.29 Å; Cr has 4 O at 1.60–1.80 Å; Cu has 5 O at 1.95–2.30 Å.
Volume 12.60 Å³/atom. Energy +1.1 meV/atom.

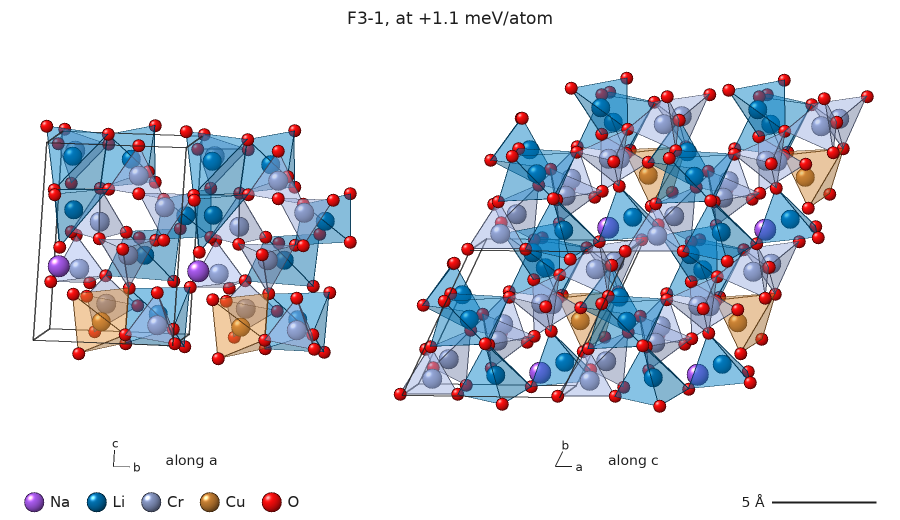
F3-1, at +1.1 meV/atom, seen along a (left) and along c (right), with its conventional cell outlined. Polyhedra are drawn round Li, Cr and Cu, and the bonds of Na are left out.

The special quasirandom structure of F3, relaxed:
P1; a 7.942, b 8.058, c 10.037, α 77.8, β 78.4, γ 62.8
Na 0.469 0.829 0.114
Li 0.026 0.650 0.392
Li 0.772 0.105 0.346
Li 0.333 0.971 0.603
Li 0.873 0.236 0.644
Li 0.531 0.171 0.890
Li 0.185 0.539 0.879
Cr 0.652 0.578 0.431
Cr 0.128 0.191 0.324
Cr 0.816 0.863 0.674
Cr 0.411 0.357 0.573
Cr 0.140 0.124 0.900
Cr 0.584 0.625 0.826
Cr 0.361 0.414 0.175
Cr 0.896 0.872 0.088
Cu 0.853 0.452 0.101
O 0.636 0.361 0.501
O 0.841 0.556 0.485
O 0.873 0.899 0.509
O 0.882 0.861 0.254
O 0.364 0.036 0.920
O 0.321 0.030 0.264
O 0.947 0.230 0.245
O 0.992 0.691 0.743
O 0.758 0.054 0.739
O 0.037 0.987 0.013
O 0.085 0.132 0.488
O 0.161 0.400 0.290
O 0.426 0.163 0.539
O 0.244 0.535 0.498
O 0.114 0.123 0.743
O 0.033 0.338 0.942
O 0.371 0.362 0.024
O 0.373 0.363 0.737
O 0.467 0.752 0.490
O 0.704 0.428 0.766
O 0.359 0.683 0.840
O 0.556 0.276 0.242
O 0.321 0.630 0.167
O 0.678 0.604 0.263
O 0.653 0.606 0.974
O 0.618 0.809 0.707
O 0.986 0.661 0.046
O 0.685 0.989 0.041
Na has 6 O at 2.20–2.50 Å; Li has 4 to 6 O at 1.95–2.35 Å (uncounted ones from 2.36); Cr has 4 O at 1.59–1.80 Å; Cu has 5 O at 1.99–2.29 Å.
Volume 12.60 Å³/atom. Energy +4.9 meV/atom.

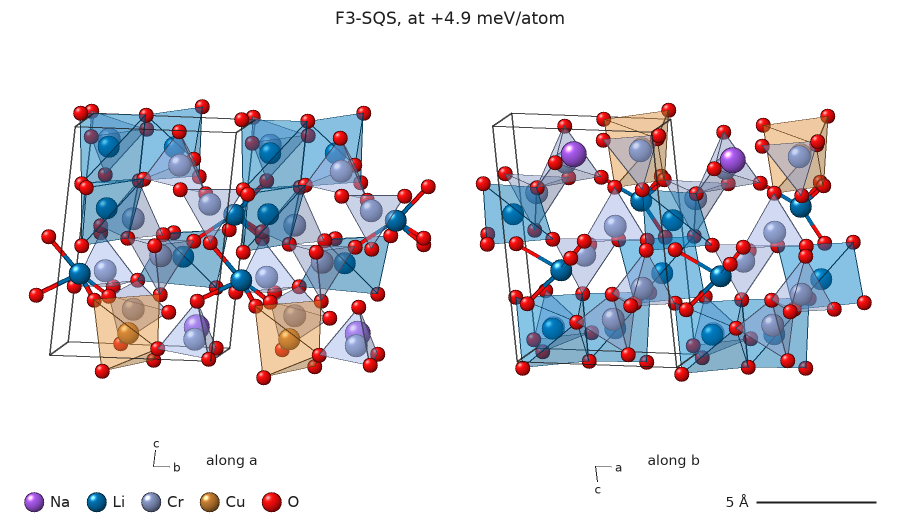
F3-SQS, at +4.9 meV/atom, seen along a (left) and along b (right), with its conventional cell outlined. Polyhedra are drawn round Li, Cr and Cu where four to nine neighbours enclose it, and the bonds of Na are left out.

## Framework F4

Framework F4 was taken from state S2142. In its cell of 44 atoms, Li, Na and Cu share sites, which gives 56 arrangements. With the shared sites taken as alike it has space group P1, and 1 symmetry operations map the cell on itself. Symmetry leaves 56 distinct ones, and all were relaxed. In 5 the atoms left the framework as they relaxed.

At 300 K, kT = 0.02585 eV. For F4, the 10 largest terms g exp(−ΔE/kT), with ΔE in eV for the cell of 44 atoms above its lowest ordering, and g the number of arrangements that an ordering stands for:
1 × exp(−0.0000/0.02585) = 1
1 × exp(−0.0187/0.02585) = 0.4851
1 × exp(−0.1874/0.02585) = 0.0007122
1 × exp(−0.5786/0.02585) = 1.908e-10
1 × exp(−0.5864/0.02585) = 1.407e-10
1 × exp(−0.6309/0.02585) = 2.522e-11
1 × exp(−0.6448/0.02585) = 1.473e-11
1 × exp(−0.6791/0.02585) = 3.906e-12
1 × exp(−0.7121/0.02585) = 1.088e-12
1 × exp(−0.8188/0.02585) = 1.754e-14
The other 46 orderings add 4.907e-14.
Z = 1.486, so F = −kT ln Z = -0.0102 eV for the cell, or -0.23 meV/atom. The mean ΔE is 0.0062 eV, so S = ln Z + ⟨ΔE⟩/kT = 0.396 + 0.240 = 0.636 k for the cell, against ln 56 = 4.026 k for a random arrangement.

At 900 K, kT = 0.07756 eV. For F4, the 10 largest terms g exp(−ΔE/kT), with ΔE in eV for the cell of 44 atoms above its lowest ordering, and g the number of arrangements that an ordering stands for:
1 × exp(−0.0000/0.07756) = 1
1 × exp(−0.0187/0.07756) = 0.7858
1 × exp(−0.1874/0.07756) = 0.0893
1 × exp(−0.5786/0.07756) = 0.0005757
1 × exp(−0.5864/0.07756) = 0.0005201
1 × exp(−0.6309/0.07756) = 0.0002933
1 × exp(−0.6448/0.07756) = 0.0002451
1 × exp(−0.6791/0.07756) = 0.0001575
1 × exp(−0.7121/0.07756) = 0.0001028
1 × exp(−0.8188/0.07756) = 2.598e-05
The other 46 orderings add 0.0001524.
Z = 1.877, so F = −kT ln Z = -0.0488 eV for the cell, or -1.11 meV/atom. The mean ΔE is 0.0174 eV, so S = ln Z + ⟨ΔE⟩/kT = 0.630 + 0.225 = 0.855 k for the cell, against ln 56 = 4.026 k for a random arrangement.

For F4 against temperature: the mean energy and the free energy of the arrangements (meV/atom above the lowest state, without vibrations), their entropy and heat capacity (k per atom), the lowest ordering's share, and the Warren–Cowley parameters of nearest shared sites (Li-Na, Li-Cu, Na-Cu), which are negative where unlike neighbours are commoner than by chance. Where the atoms' sizes differ much, that shell can miss the longer bonds, and since the parameters are normalised by the overall composition they can then pass their usual bounds. An ordering's symmetry copies count as arrangements here. A random arrangement's entropy is 0.091 k per atom.
100 K: E +271.5, F +271.4, S 0.008, C 0.010, lowest 90%, α 0.86 -0.47 -6.18; 90% has left the framework
200 K: E +271.5, F +271.3, S 0.013, C 0.005, lowest 75%, α 0.66 -0.67 -4.98; 75% has left the framework
300 K: E +271.6, F +271.2, S 0.014, C 0.003, lowest 67%, α 0.56 -0.77 -4.38; 67% has left the framework
450 K: E +271.6, F +271.0, S 0.016, C 0.004, lowest 62%, α 0.49 -0.85 -3.92; 62% has left the framework
600 K: E +271.7, F +270.8, S 0.017, C 0.005, lowest 58%, α 0.46 -0.89 -3.64; 58% has left the framework
750 K: E +271.7, F +270.6, S 0.018, C 0.006, lowest 55%, α 0.45 -0.93 -3.43; 55% has left the framework
900 K: E +271.8, F +270.3, S 0.019, C 0.007, lowest 53%, α 0.44 -0.95 -3.26; 53% has left the framework
1050 K: E +271.9, F +270.1, S 0.021, C 0.010, lowest 51%, α 0.44 -0.98 -3.11; 51% has left the framework
1200 K: E +272.1, F +269.8, S 0.022, C 0.013, lowest 50%, α 0.44 -1.00 -2.97; 50% has left the framework
1500 K: E +272.5, F +269.2, S 0.026, C 0.023, lowest 46%, α 0.43 -1.02 -2.70; 46% has left the framework
1800 K: E +273.3, F +268.4, S 0.031, C 0.035, lowest 43%, α 0.42 -1.03 -2.43; 43% has left the framework

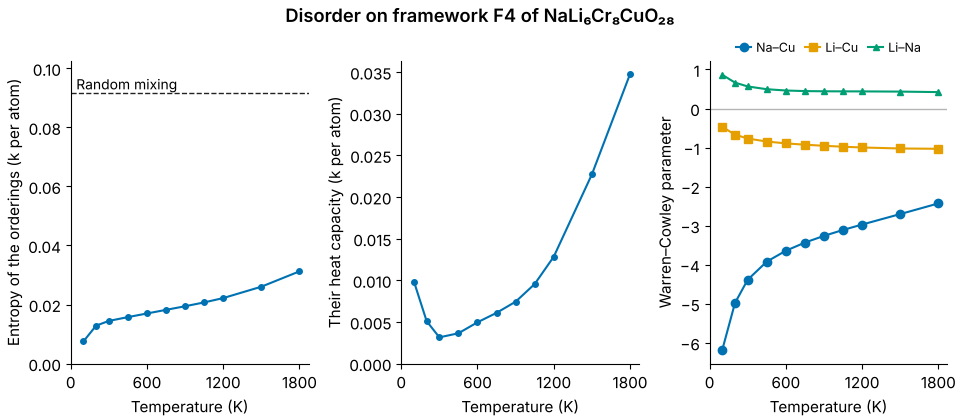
The orderings of framework F4 in equilibrium, without vibrations. Their entropy is 0.014 k per atom at 300 K and 0.019 at 900 K, against 0.091 for random mixing. A negative Warren–Cowley parameter means that unlike neighbours are commoner than by chance; up to 90% of the weight is on orderings that left the framework.

The lowest ordering of F4:
P1; a 4.559, b 7.860, c 14.034, α 79.1, β 80.8, γ 89.9
Na 0.879 0.669 0.405
Li 0.009 0.339 0.081
Li 0.103 0.664 0.918
Li 0.317 0.457 0.643
Li 0.606 0.006 0.983
Li 0.854 0.060 0.536
Li 0.561 0.517 0.003
Cr 0.662 0.102 0.761
Cr 0.427 0.898 0.237
Cr 0.374 0.393 0.233
Cr 0.234 0.880 0.688
Cr 0.966 0.668 0.148
Cr 0.866 0.119 0.330
Cr 0.108 0.317 0.855
Cr 0.693 0.596 0.764
Cu 0.300 0.336 0.442
O 0.926 0.057 0.669
O 0.644 0.732 0.264
O 0.251 0.868 0.146
O 0.141 0.550 0.264
O 0.160 0.927 0.328
O 0.901 0.400 0.946
O 0.670 0.477 0.146
O 0.977 0.223 0.427
O 0.437 0.037 0.571
O 0.852 0.124 0.855
O 0.539 0.288 0.332
O 0.505 0.686 0.670
O 0.134 0.247 0.212
O 0.933 0.742 0.788
O 0.482 0.497 0.494
O 0.659 0.067 0.210
O 0.186 0.577 0.059
O 0.724 0.767 0.979
O 0.807 0.822 0.057
O 0.429 0.269 0.740
O 0.416 0.928 0.792
O 0.375 0.214 0.022
O 0.943 0.442 0.739
O 0.413 0.512 0.858
O 0.389 0.950 0.492
O 0.167 0.494 0.520
O 0.676 0.929 0.439
O 0.291 0.161 0.946
Na has 6 O at 2.30–2.47 Å; Li has 4 or 5 O at 1.82–2.21 Å (uncounted ones from 2.25); Cr has 4 to 6 O at 1.64–2.16 Å (uncounted ones from 2.08); Cu has 4 O at 1.78–1.84 Å; O–O contacts of 1.33–1.46 Å.
Volume 11.07 Å³/atom. Energy +271.4 meV/atom.

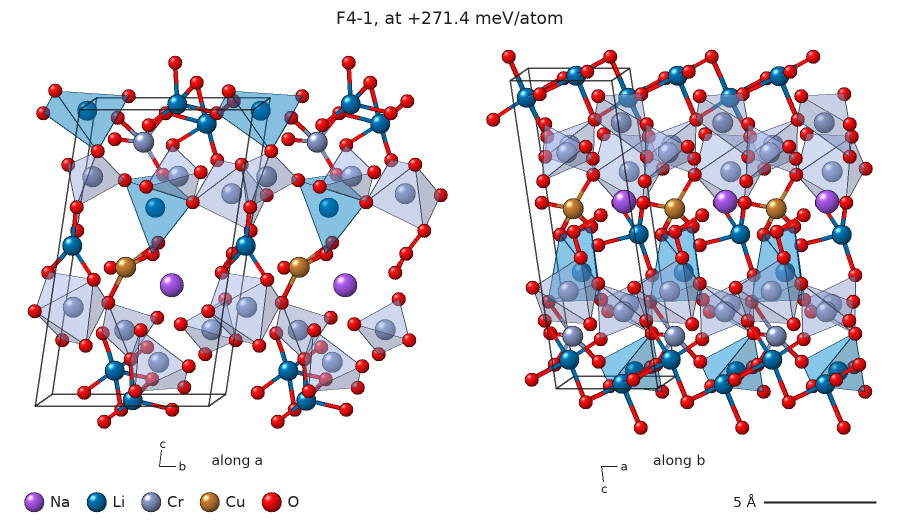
F4-1, at +271.4 meV/atom, seen along a (left) and along b (right), with its conventional cell outlined. Polyhedra are drawn round Li and Cr where four to nine neighbours enclose it, and the bonds of Na are left out.

The special quasirandom structure of F4, relaxed:
P1; a 4.496, b 7.941, c 14.323, α 87.3, β 82.7, γ 89.8
Na 0.885 0.996 0.513
Li 0.767 0.455 0.455
Li 0.027 0.390 0.076
Li 0.287 0.414 0.655
Li 0.645 0.038 0.977
Li 0.331 0.244 0.416
Li 0.569 0.547 0.008
Cr 0.661 0.078 0.762
Cr 0.460 0.983 0.226
Cr 0.407 0.482 0.227
Cr 0.211 0.830 0.694
Cr 0.968 0.732 0.141
Cr 0.904 0.223 0.298
Cr 0.110 0.309 0.859
Cr 0.682 0.574 0.775
Cu 0.095 0.682 0.921
O 0.922 0.012 0.673
O 0.671 0.824 0.253
O 0.242 0.932 0.148
O 0.162 0.636 0.251
O 0.240 0.052 0.320
O 0.894 0.404 0.947
O 0.688 0.541 0.139
O 0.887 0.231 0.421
O 0.364 0.900 0.558
O 0.862 0.115 0.853
O 0.576 0.397 0.319
O 0.485 0.634 0.683
O 0.174 0.328 0.197
O 0.939 0.728 0.798
O 0.345 0.373 0.525
O 0.703 0.137 0.190
O 0.190 0.631 0.046
O 0.740 0.790 0.973
O 0.797 0.869 0.055
O 0.423 0.240 0.746
O 0.418 0.911 0.788
O 0.385 0.244 0.020
O 0.929 0.416 0.751
O 0.399 0.518 0.865
O 0.419 0.752 0.503
O 0.098 0.467 0.541
O 0.701 0.719 0.485
O 0.310 0.177 0.943
Na has 5 O at 2.23–2.47 Å; Li has 4 or 5 O at 1.85–2.28 Å (uncounted ones from 2.29); Cr has 4 to 6 O at 1.64–2.11 Å (uncounted ones from 2.10); Cu has 4 O at 1.90–2.01 Å; O–O contacts of 1.29–1.45 Å.
Volume 11.52 Å³/atom. Energy +295.5 meV/atom.

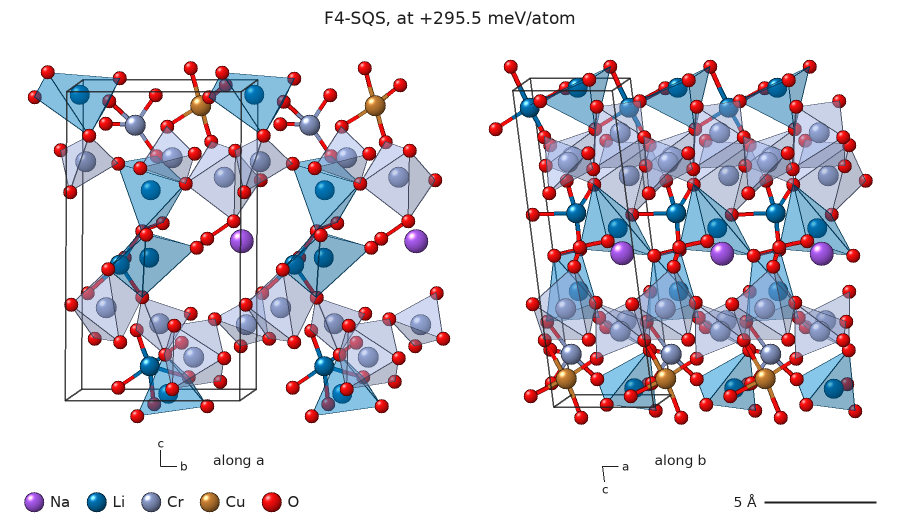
F4-SQS, at +295.5 meV/atom, seen along a (left) and along b (right), with its conventional cell outlined. Polyhedra are drawn round Li and Cr where four to nine neighbours enclose it, and the bonds of Na are left out.

## Competing phases

369 phases of these elements were relaxed in the same potential. They are known or predicted structures, some with an element swapped. The lowest mixture of them with the composition NaLi6Cr8CuO28, by shares of the atoms, with formation energies in eV per atom:
0.0909 of LiCr3O8 (Pnnm), -1.8518
0.1061 of Li2CrO4 (R-3), -2.0321
0.1250 of Na2Cr2O7 (P-1), -1.8125
0.1364 of CrCuO4 (Cmcm), -1.3082
0.5417 of Li2Cr2O7 (P21/c), -1.8475
The mixture's formation energy is -1.7896 and that of the lowest state of NaLi6Cr8CuO28 is -1.7648 eV per atom, so the crystal lies 24.8 meV/atom above the mixture at 0 K, without zero-point energy. At 0 K in this potential, NaLi6Cr8CuO28 is unstable against decomposition into LiCr3O8, Li2CrO4, Na2Cr2O7, CrCuO4 and Li2Cr2O7. A competing phase that the list lacks would raise that height.

Other phases, with the space group that each started in, its formation energy in eV per atom and its height in meV per atom above that mixture's plane:
NaCr3O8 (C2/m) -1.833, +2
Na2Cr2O7 (P-1) -1.809, +4
LiCr3O8 (C2/m) -1.848, +4
Li2Cr2O7 (C2/c) -1.842, +5
Na2Cr2O7 (C2/c) -1.805, +8
Li2Cr2O7 (P-1) -1.833, +15
Li2CrO4 (Pmn21) -2.013, +19
Na9Cr7O24 (R-3c) -1.914, +21
CrCuO4 (P21/c) -1.282, +27
LiCrO3 (P1) -1.996, +27
Na2CrO4 (Cmcm) -1.944, +33
Na2Cr3O9 (P21/m) -1.819, +34
Li2Cr4O13 (P21/c) -1.676, +35
Li2CrO4 (P-1) -1.996, +36
CrCuO4 (Cmcm) -1.269, +39
CrO2 (P42/mnm) -1.962, +41
CrO2 (Pnnm) -1.962, +41
CrO2 (P-421m) -1.962, +41
Li2Cr3O10 (P21/c) -1.720, +42
Na2Cr4O13 (Pc) -1.649, +42
Na2Cr4O13 (P21/c) -1.649, +42
Cr2CuO7 (C2/c) -1.347, +48
Na2Cr4O13 (P21/c) -1.643, +48
Li2Cr4O13 (C2/c) -1.662, +50
Cr5O12 (Pbcn) -1.727, +51
Cr8O21 (P-1) -1.620, +53
LiCr3O8 (P-3m1) -1.794, +58
Cr2O5 (Pmmn) -1.669, +60
Li2Cr4O13 (C2221) -1.649, +62
Cr3CuO8 (C2/m) -1.593, +63
CrO3 (Ama2) -1.461, +63
CrO3 (Ama2) -1.461, +64
Na2CrO4 (R-3) -1.913, +64
CrO3 (C2/c) -1.456, +68
Cr7O13 (P-1) -2.028, +70
Cr6O11 (P-1) -2.040, +75
Na2CrO4 (P-1) -1.896, +81
Cr5O9 (P-1) -2.057, +82
Cr3O8 (Pnnm) -1.572, +83
Cr2O5 (Cmcm) -1.647, +83
LiCr3O6 (Cm) -2.119, +85
Cr4O7 (P-1) -2.086, +90
O2 (C2/m) 0.000, +91
O2 (P41212) 0.003, +94
Cr2CuO6 (P-1) -1.445, +95
Cr3O8 (C2/m) -1.558, +97
LiCr2O4 (P4322) -2.192, +98
LiCr2O4 (Pmna) -2.192, +99
Cr2Cu3O8 (P21/c) -1.235, +100
Cr3O5 (C2/c) -2.140, +101
Cr2O3 (R-3c) -2.282, +103
LiCr2O4 (Fd-3m) -2.187, +103
Cr2CuO4 (I41/amd) -1.850, +103
Cr2Cu2O7 (Fdd2) -1.314, +105
NaCr6O11 (P63/mmc) -2.102, +108
CrO3 (P-1) -1.417, +108
Cr2Cu2O7 (C2/c) -1.310, +109
NaCrO3 (Pnma) -1.875, +110
Cr2Cu3O8 (P-1) -1.225, +110
Cr6O11 (P63/mmc) -2.005, +110
NaCr4O8 (I4/m) -2.030, +112
Cr2O5 (P-1) -1.615, +114
Cr4CuO12 (C2) -1.416, +116
Cr2CuO4 (Fd-3m) -1.836, +117
Cr4Cu3O12 (Im-3) -1.425, +121
LiCr6O11 (P63mc) -2.098, +122
LiCr2O4 (Pnma) -2.167, +124
Cr2Cu2O7 (P-1) -1.295, +124
Li2Cr3O7 (P-1) -2.043, +136
CrO2 (Pnma) -1.866, +137
Li3CrO4 (Pmn21) -2.144, +137
NaCrO3 (C2/c) -1.847, +138
Cr3O8 (C2/m) -1.517, +138
LiCrO2 (R-3m) -2.367, +140
LiCrO2 (Fd-3m) -2.366, +141
Cr2Cu5O10 (P-1) -1.086, +141
Li5Cr2O8 (P1) -2.023, +141
CuO (Cccm) -0.734, +142
LiCr4O8 (I4/m) -2.015, +142
CuO (C2/c) -0.733, +142
CuO (P42/mmc) -0.733, +142
Cr3Cu3O8 (R-3m) -1.511, +145
Li2CrO3 (C2/c) -2.210, +146
Cr2O3 (Pbcn) -2.238, +147
Li7Cr5O12 (P-1) -2.284, +147
Li7Cr5O12 (C2/m) -2.284, +147
Li3Cr4O8 (R-3m) -2.258, +148
Li3CrO4 (I-42m) -2.126, +154
Li3Cr2O5 (P-1) -2.262, +154
CrCuO3 (R-3) -1.398, +154
Li2CrO3 (C2/m) -2.200, +155
Li2CrO3 (C2/c) -2.198, +157
Cr2O3 (Ia-3) -2.227, +157
Li3Cr5O10 (P-1) -2.178, +160
Li4Cr5O10 (P-1) -2.258, +169
Na2Cr7O14 (R-3m) -1.992, +169
Na2Cr3O7 (P-1) -1.976, +171
Cr2O3 (R-3) -2.212, +173
Li7Cr5O12 (C2) -2.255, +176
Li4Cr3O8 (R-3m) -2.107, +178
NaLi2CrO4 (I-42m) -2.067, +189
Li2Cr3O6 (Fddd) -2.180, +189
LiCr3O6 (C2/m) -2.015, +189
Li2Cr3O6 (Cmce) -2.177, +192
Li3CrO4 (Pc) -2.087, +194
Cu3O4 (P21/c) -0.568, +196
Na2Cr3O6 (C2/m) -2.137, +197
Li3CrO4 (P2/c) -2.075, +206
CrCu2O4 (Pnma) -1.150, +208
NaCr2O4 (I41/amd) -2.042, +221
NaCu5O6 (P2/m) -0.835, +221
NaCr2O4 (Imma) -2.042, +221
CrCuO2 (R-3m) -1.695, +222
CrCuO2 (C2/m) -1.695, +222
CrCuO2 (P63/mmc) -1.695, +222
NaCr2O4 (Fd-3m) -2.033, +230
LiCuO2 (P21/c) -1.232, +233
Li4CrO5 (C2/c) -2.001, +234
LiCu2O3 (Pmmn) -1.031, +237
LiCu3O4 (C2/c) -0.929, +242
Li4CrO5 (P-1) -1.992, +244
LiCuO2 (C2/m) -1.219, +246
NaCrO2 (R-3m) -2.212, +246
Li4CrO5 (P-1) -1.985, +250
NaCrO2 (P63/mmc) -2.197, +261
Li6Cr2O7 (P-1) -2.162, +264
LiCuO2 (Pnnm) -1.192, +273
Li7Cr2O8 (P1) -2.104, +279
Li6Cr2O7 (C2/c) -2.142, +285
Li6Cr2O7 (P21/c) -2.141, +285
Cu2O3 (Fdd2) -0.433, +285
LiCu6O8 (Fm-3m) -0.689, +291
Na3CrO4 (Pnma) -1.913, +295
Na2CrO3 (C2/c) -1.995, +296
Li7Cu6O12 (P-1) -1.271, +297
Na3CrO4 (P213) -1.911, +298
NaCu3O4 (Pm-3n) -0.846, +301
Na7Cr5O12 (C2/m) -2.074, +301
NaCu2O3 (C2/m) -0.934, +303
Li4Cu3O6 (Cm) -1.358, +303
Li3Cu5O8 (R-3m) -1.013, +305
NaCuO2 (C2/m) -1.110, +307
NaCuO2 (P-1) -1.110, +307
Na3CrO4 (I-42m) -1.897, +311
Li4Cu3O6 (C2/m) -1.350, +311
LiO8 (Cm) -0.211, +316
Cu3O4 (Ibam) -0.446, +318
NaCu3O4 (P4122) -0.825, +321
NaO8 (Cm) -0.184, +321
LiCuO2 (R-3m) -1.143, +322
NaCuO2 (Cmcm) -1.095, +322
Cu8O7 (Cm) -0.600, +328
Li4CrO4 (Cmcm) -2.145, +329
NaCu6O8 (Fm-3m) -0.638, +330
Li3Cu2O4 (Cm) -1.418, +330
Li3Cu2O4 (C2/m) -1.418, +330
Li4Cu3O6 (C2/m) -1.329, +332
NaO8 (C2) -0.173, +333
NaO8 (C2/m) -0.171, +335
Li4CrO4 (P-1) -2.138, +336
Cu2O3 (Ia-3) -0.381, +337
Cu8O7 (C2) -0.590, +338
NaCu2O3 (Pmmn) -0.896, +341
Cu4O3 (I41/amd) -0.646, +341
Li5CrO5 (C2) -2.053, +344
Li3Cu2O4 (C2) -1.404, +345
Na2CrO3 (C2/m) -1.938, +353
LiCu3O3 (P4/nmm) -0.969, +356
LiCu3O3 (I4/mmm) -0.968, +356
Na2CrO3 (C2/c) -1.935, +357
Li8Cu5O10 (Cm) -1.439, +359
Li5Cu3O6 (P1) -1.470, +360
Li3CuO3 (P42/mnm) -1.637, +362
Na2O9 (P21/c) -0.394, +376
Li2CuO2 (Immm) -1.593, +383
LiCu2O2 (Pnma) -1.119, +385
LiCu2O2 (P42/nmc) -1.119, +386
Na7Cu7O13 (P1) -1.070, +396
Li2CuO2 (C2/m) -1.565, +411
NaO4 (P4/mbm) -0.424, +414
LiCu3O3 (Pm-3m) -0.900, +425
Na4CrO5 (I4) -1.730, +428
Li3CrO3 (P-31c) -2.157, +436
Na2Cu3O4 (Immm) -1.004, +440
LiO (P63/mmc) -1.613, +441
LiO2 (Pbca) -0.955, +445
LiO2 (Pnnm) -0.954, +446
NaO3 (Imm2) -0.576, +449
Li3Cr5O8 (R-3m) -2.168, +451
Li8CrO6 (P63cm) -2.116, +452
Na4CrO5 (P-1) -1.707, +452
LiO (P-62m) -1.602, +452
LiO3 (Imm2) -0.619, +453
Na4Cu3O6 (P-1) -1.147, +455
Cr3O4 (I41/amd) -2.083, +465
NaCu2O2 (Pnma) -1.000, +466
Na4Cu3O6 (Cm) -1.136, +466
LiO2 (Pa-3) -0.933, +467
NaCu2O2 (P42/nmc) -0.992, +474
Li8CrO6 (R-3) -2.086, +482
LiO (Immm) -1.568, +487
Na3Cu2O4 (P21/c) -1.197, +487
Li5CrO4 (P2/m) -2.139, +489
LiO (Cmce) -1.562, +492
Na4Cu3O6 (C2/m) -1.106, +496
Na3Cu2O4 (Cmcm) -1.187, +498
Li5CuO4 (P-1) -1.709, +502
NaO2 (Pnnm) -0.833, +502
NaO2 (Pa-3) -0.829, +507
NaO2 (P21/c) -0.815, +521
Na8Cu5O10 (Cm) -1.207, +524
Na5CrO5 (Pbcm) -1.784, +525
Na4CrO4 (P-1) -1.861, +527
NaO2 (Pbca) -0.808, +527
Na3Cu2O4 (C2/m) -1.154, +530
Na5Cu3O6 (P21/c) -1.214, +547
Na7Cu3O8 (P-1) -1.245, +560
LiCuO (I4/mmm) -1.355, +568
Na12Cu7O14 (Cm) -1.214, +568
Li6CuO4 (P42/nmc) -1.806, +570
LiCu3O2 (Ibam) -0.945, +585
Li3Cu4O4 (Imm2) -1.145, +588
Na2LiO4 (P-1) -1.126, +593
Na4CrO4 (Cmcm) -1.794, +594
Cu2O (Pn-3m) -0.535, +602
Na3CuO3 (Cmce) -1.284, +632
Li3CuO2 (Ibam) -1.683, +633
Li2O (Fm-3m) -2.071, +638
Na3CuO3 (P42/mnm) -1.269, +646
Na2O3 (I-43d) -0.929, +656
Na2CuO2 (Cmc21) -1.232, +666
Na2CuO2 (Immm) -1.219, +680
NaCu3O2 (Ibam) -0.809, +689
Na2CuO2 (P21/m) -1.204, +695
NaO (P-62m) -1.256, +702
NaO (Immm) -1.248, +710
NaO (Cmce) -1.245, +713
NaO (P63/mmc) -1.242, +716
NaCuO (I4/mmm) -1.137, +722
Na3Cu5O4 (P21/c) -0.941, +738
Na4Cu6O5 (P-62c) -0.947, +768
NaCuO (Cmcm) -1.066, +793
Li2CrO2 (C2/m) -2.008, +801
Li2CrO2 (Immm) -2.008, +801
Na7Cu2O6 (C2/c) -1.223, +820
Na5CuO4 (P4/nmm) -1.263, +852
Na4Cu2O3 (I41/a) -1.225, +874
Na4CuO3 (Cc) -1.273, +882
Na9Cu2O7 (Pca21) -1.238, +895
Na9Cu2O7 (P213) -1.228, +904
Na5CrO4 (Pmn21) -1.624, +908
NaLiO (P4/nmm) -1.724, +921
Na3CuO2 (P42/mnm) -1.277, +943
Na3CuO2 (Ibam) -1.270, +949
Na3CuO2 (P21/c) -1.268, +952
NaLiO (Pnma) -1.693, +952
Na3CuO2 (P41212) -1.265, +954
NaLiO (P63/mmc) -1.670, +975
Na6CuO4 (Cc) -1.274, +997
Na6CuO4 (P42/nmc) -1.256, +1015
Na14Cu2O9 (P-3) -1.281, +1027
Na3LiO2 (Ibam) -1.504, +1109
Na2O (Fm-3m) -1.399, +1182
Na2O (P42/mnm) -1.335, +1246
Na2O (Pnnm) -1.335, +1246
Cu (Fm-3m) 0.000, +1660
Cu (P63/mmc) 0.003, +1664
Cu (P63/mmc) 0.008, +1668
LiCu19 (P-1) 0.000, +1778
LiCu15 (P4/mmm) 0.000, +1808
LiCu15 (P-6m2) 0.006, +1814
LiCu11 (C2/m) -0.001, +1856
LiCu8 (P-1) -0.001, +1921
LiCu7 (P-1) -0.002, +1953
LiCu6 (R-3) -0.002, +1995
LiCu5 (C2/m) -0.004, +2049
Li3Cu13 (Amm2) 0.004, +2106
LiCu4 (I4/m) 0.000, +2132
Li2Cu7 (R-3m) 0.062, +2246
LiCu3 (I4/mmm) 0.001, +2251
LiCu3 (Pm-3m) 0.006, +2256
LiCu3 (P63/mmc) 0.011, +2260
Li3Cu8 (P-1) 0.002, +2306
Li2Cu5 (C2/m) 0.040, +2374
Li3Cu7 (C2/m) 0.010, +2378
LiCu2 (Fd-3m) -0.002, +2445
Li4Cu7 (P1) 0.010, +2528
Li3Cu5 (Immm) 0.023, +2568
Li2Cu3 (P-1) 0.008, +2611
CrCu4 (I4/m) 0.167, +2661
Li5Cu7 (C2/m) 0.031, +2674
Li3Cu4 (R3) 0.013, +2684
Li6Cu7 (R-3m) -0.007, +2742
Li4Cu5 (I4/mmm) 0.038, +2746
Li5Cu6 (P-1) 0.015, +2748
Na6O (P63/m) -0.530, +2762
LiCu (P63/mmc) 0.013, +2852
LiCu (I41/amd) 0.013, +2853
NaLi6Cu6 (Immm) 0.025, +2941
Li5Cu4 (I4/mmm) 0.044, +3014
Li4Cu3 (I4/mmm) 0.045, +3053
Li3Cu2 (Fdd2) 0.043, +3118
Li8Cu5 (I-43m) 0.027, +3138
Li2Cu (Fmmm) 0.005, +3237
Li3Cu (P21/m) 0.033, +3462
Li4Cu (R-3m) 0.008, +3554
Li13Cu3 (Amm2) 0.038, +3614
Li5Cu (Fmmm) 0.022, +3647
Li6Cu (P-1) 0.030, +3711
Li13Cu2 (P-1) 0.031, +3735
Li7Cu (C2/m) 0.025, +3749
Li8Cu (I4/mmm) 0.028, +3784
Na (Im-3m) 0.000, +3826
Na (I-43d) 0.000, +3826
Na (P63/mmc) 0.000, +3826
Na15Li (P-6m2) 0.009, +3847
Na13Li (C2/m) 0.017, +3856
Na8Li (I4/mmm) 0.014, +3861
Na13Li2 (P-1) 0.016, +3868
Na7Li (Fm-3m) 0.019, +3868
Na6Li (R-3m) 0.019, +3872
Na5Li (Cmmm) 0.021, +3879
Na13Li3 (Amm2) 0.023, +3885
Li15Cu (P-6m2) 0.024, +3894
Na5Li2 (I4/mmm) 0.014, +3895
Na7Li2 (P-31m) 0.029, +3898
Na4Li (Cmmm) 0.037, +3901
Na3Li (Pm-3m) 0.031, +3905
Na2Li (P4/nmm) 0.017, +3906
Na5Li3 (P4/mmm) 0.034, +3931
NaLi (P4/nmm) 0.024, +3946
Na5Li4 (C2/m) 0.042, +3953
Na3Li4 (I4/mmm) 0.029, +3964
Na4Li5 (I4/mmm) 0.038, +3970
Na2Li5 (I4/mmm) 0.015, +3978
NaLi3 (P4/nmm) 0.014, +3984
Na2Li3 (R-3m) 0.043, +3984
NaLi2 (I4/mmm) 0.033, +3987
Na3Li5 (Amm2) 0.041, +3987
NaLi3 (P63/mmc) 0.036, +4006
Na3Li13 (Amm2) 0.026, +4008
NaLi3 (I4/mmm) 0.039, +4009
Na3Li8 (Immm) 0.045, +4010
Na2Li7 (P-31m) 0.036, +4011
NaLi7 (I4/mmm) 0.021, +4015
NaLi5 (P-62m) 0.029, +4015
NaLi8 (I4/mmm) 0.019, +4016
Li (P63/mmc) 0.000, +4018
Li (R-3m) 0.000, +4018
Li (Fm-3m) 0.001, +4019
Li (Im-3m) 0.002, +4020
NaLi11 (P6/mmm) 0.018, +4020
Cr (Im-3m) 0.000, +5825
Cr (Pm-3n) 0.131, +5957
Cr (Cmcm) 0.366, +6192

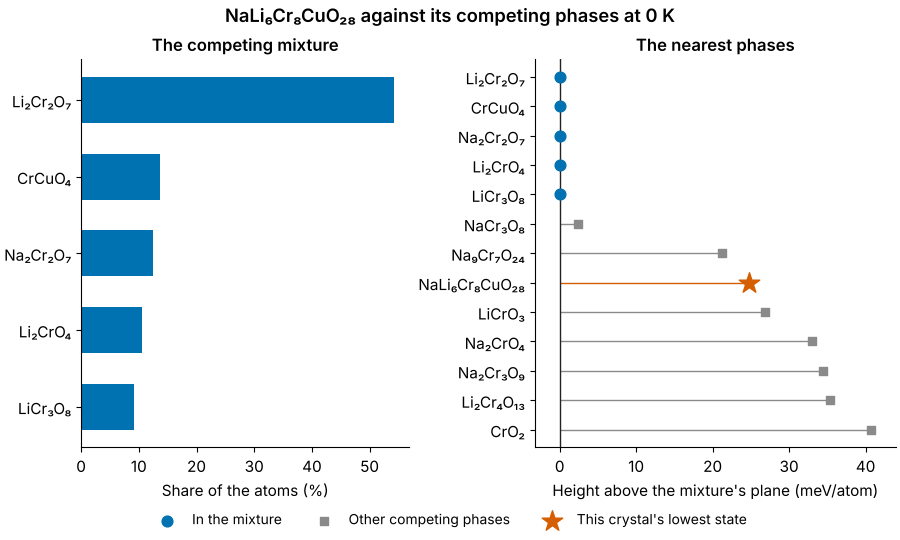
At 0 K the lowest state of NaLi6Cr8CuO28 lies 24.8 meV/atom above the lowest mixture of the competing phases that were tried, which by shares of the atoms is 54% Li2Cr2O7, 14% CrCuO4, 12% Na2Cr2O7, 11% Li2CrO4 and 9.1% LiCr3O8. On the right, the lowest form of each nearby phase is set against a plane through the mixture's energies.

## The polymorphs against temperature

A polymorph is one ordered structure, or one framework with all its orderings, and states of nearly the same structure count as one. Its free energy is its static energy, with the free energy of its own orderings if it has any, plus harmonic vibrations, which for a framework are interpolated between those of up to three orderings. The symmetry copies of a framework's lowest ordering don't count as entropy in it, though some may remain where its symmetry wasn't found. Polymorphs don't mix: at each temperature the crystal takes the one of lowest free energy. The harmonic estimate flatters floppy frameworks, above all when hot, and knows nothing of melting. Orderings are worked out for only a few frameworks at most, so any other polymorph has no entropy of mixing, and its free energy is an upper bound.

The polymorphs in order of free energy at 300 K, with the space group (at a tolerance of its own, so it can differ from the other tables') and the volume in Å³/atom of the lowest state, and the energy in meV per atom above the products: static, and then the free energy at 100, 300, 600 and 900 K:
F1, P1, 12.57: +24.8; +21.4, +18.1, +21.2, +41.9 (orderings of one framework)
F3, P1, 12.60: +25.9; +23.1, +19.9, +22.1, +41.4 (orderings of one framework)
F2, P1, 12.36: +24.8; +22.4, +20.3, +25.3, +47.3 (orderings of one framework)
S51, P1, 13.17: +26.8; +23.9, +20.5, +24.1, +45.0 (its lowest state is S48)
S49, P1, 13.16: +27.0; +24.0, +20.6, +24.4, +45.6
S62, P1, 12.43: +27.2; +23.6, +20.8, +25.0, +46.5
S22, P1, 12.85: +26.2; +23.6, +20.8, +25.5, +47.6 (its lowest state is S21)
S161, P1, 12.44: +27.9; +24.2, +20.9, +24.4, +45.3
S38, P1, 12.52: +26.7; +23.4, +20.9, +25.6, +47.7
S53, P1, 12.89: +26.5; +23.9, +21.0, +25.0, +46.4 (its lowest state is S32)
S64, P1, 13.07: +26.4; +24.1, +21.4, +25.6, +47.1 (its lowest state is S25)
S34, P1, 12.48: +26.5; +23.6, +21.4, +26.8, +49.5
S39, P1, 12.40: +26.7; +23.6, +21.4, +26.8, +49.0
S46, P1, 12.48: +26.8; +23.9, +21.5, +26.6, +49.0
S82, P1, 12.46: +27.3; +24.1, +21.6, +26.1, +47.8
S40, P1, 12.47: +26.7; +23.8, +21.8, +27.5, +50.5
S17, P1, 12.38: +25.9; +23.5, +22.0, +28.3, +52.0 (its lowest state is S15)
S18, P1, 12.32: +26.1; +23.8, +22.3, +28.8, +52.7
S151, P1, 11.62: +27.9; +25.7, +25.7, +34.3, +60.2 (vibrations borrowed from the most alike state)
S662, P1, 13.71: +39.2; +37.1, +34.6, +39.9, +62.6 (vibrations borrowed from the most alike state)
S770, C2, 13.93: +44.2; +41.9, +40.5, +47.0, +71.0 (vibrations borrowed from the most alike state)

Would NaLi6Cr8CuO28 split into other compounds? At each temperature in K, its lowest polymorph, that polymorph's free energy in meV per atom above the products', so that it splits where this is positive, and the reaction:
0 (static): S1, +24.8; 6 NaLi6Cr8CuO28 → 2 LiCr3O8 + 4 Li2CrO4 + 3 Na2Cr2O7 + 6 CrCuO4 + 13 Li2Cr2O7
100: F1, +21.4; 6 NaLi6Cr8CuO28 → 6 CrCuO4 + 2 LiCr3O8 + 4 Li2CrO4 + 13 Li2Cr2O7 + 3 Na2Cr2O7
200: F1, +19.5; 6 NaLi6Cr8CuO28 → 6 CrCuO4 + 2 LiCr3O8 + 4 Li2CrO4 + 13 Li2Cr2O7 + 3 Na2Cr2O7
300: F1, +18.1; 20 NaLi6Cr8CuO28 → 20 CrCuO4 + 24 LiCr3O8 + 48 Li2CrO4 + 10 Na2Cr2O7 + 13 O2 (gas)
450: F1, +17.0; 5 NaLi6Cr8CuO28 → 5 CrCuO4 + 2 LiCr3O8 + 14 Li2CrO4 + 5 NaCr3O8 + 4 O2 (gas)
600: F1, +21.2; 4 NaLi6Cr8CuO28 → 4 Cr2O3 + 12 Li2CrO4 + 2 Na2Cr2O7 + 4 Cr2CuO4 + 11 O2 (gas)
750: F1, +31.1; 8 NaLi6Cr8CuO28 → 10 Cr2O3 + 4 Na2CrO4 + 24 Li2CrO4 + 8 Cr2CuO4 + 25 O2 (gas)
900: F3, +41.4; 8 NaLi6Cr8CuO28 → 10 Cr2O3 + 4 Na2CrO4 + 24 Li2CrO4 + 8 Cr2CuO4 + 25 O2 (gas)

In this potential, at 100 and 200 K NaLi6Cr8CuO28 is unstable, and would split into CrCuO4, Li2Cr2O7, Li2CrO4, LiCr3O8 and Na2Cr2O7; at 300 K it is unstable, and would split into CrCuO4, Li2CrO4, LiCr3O8, Na2Cr2O7 and O2 gas; at 450 K it is unstable, and would split into CrCuO4, Li2CrO4, LiCr3O8, NaCr3O8 and O2 gas; at 600 K it is unstable, and would split into Cr2CuO4, Cr2O3, Li2CrO4, Na2Cr2O7 and O2 gas; at 750 and 900 K it is unstable, and would split into Cr2CuO4, Cr2O3, Li2CrO4, Na2CrO4 and O2 gas. The products are the lowest mixture of the competing phases at each temperature, as ordered harmonic solids or ideal gases at 1 bar. There are no liquids, so a temperature at which a gas appears is rough. They form no solid solutions, which flatters a hot crystal. Nothing here says how fast it would split.

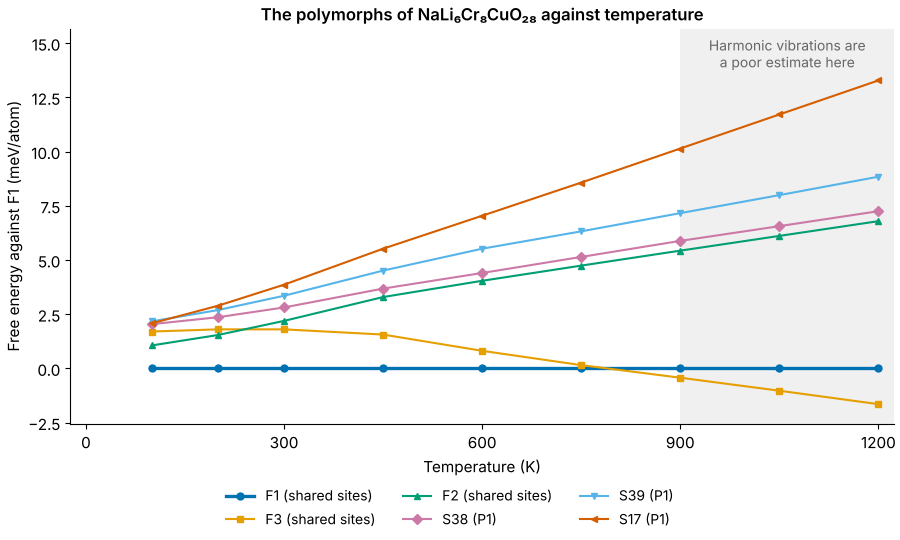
The free energies of the 6 polymorphs that come nearest to the lowest at some temperature up to 900 K, each with harmonic vibrations and any orderings of its own. The lowest is F1 from 100 to 750 K and F3 at 900 K. The next is F3 at 300 K, 1.8 meV/atom higher, and F1 at 900 K, 0.4 meV/atom higher.

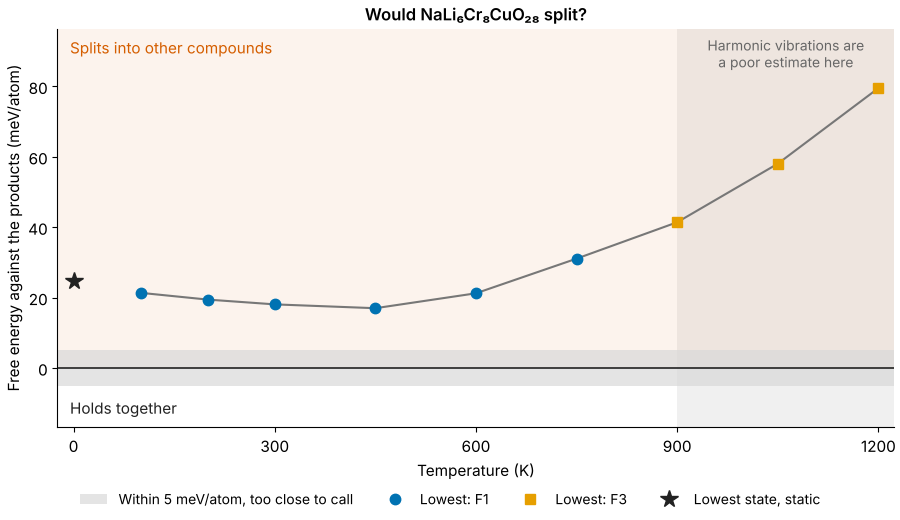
The free energy of the lowest polymorph against the lowest products at each temperature, in the learned potential with harmonic vibrations on both sides. It lies at +18.1 meV/atom at 300 K and +41.4 at 900 K. The products are CrCuO4, Li2CrO4, LiCr3O8, Na2Cr2O7 and O2 gas at 300 K, and Cr2CuO4, Cr2O3, Li2CrO4, Na2CrO4 and O2 gas at 900 K. By 1200 K they are Cr2O3, CrCuO2, LiCrO2, Na2CrO4 and O2 gas. They form no solid solutions, and nothing is allowed to melt.
